# The electronic structure of Mg5Zn4O2F14, state by state (part 1 of 2)

The nominal charges in Mg5Zn4O2F14 are Mg +2, Zn +2, O -2 and F -1. A search with a learned interatomic potential found its low states, of which a few were chosen to stand for the rest. The states were relaxed in DFT (VASP 6.6.1, r²SCAN+rVV10, PAW, a cutoff of 600 eV, no spin-orbit coupling and no U), keeping their symmetry. They were picked by the potential's energies, as the lowest states of the close polymorphs and of some unlike ones, with samples of the orderings, so some low states are left out. The relaxations used a coarser k-mesh than the final energies and bands. A structure is given by its space group, its conventional cell in Å and degrees, and one atom of each site, with its Wyckoff position and fractional coordinates. Wave vectors and meshes refer to the primitive cell that was calculated, which isn't always the one printed. An atom's neighbours are those within 1.2 times the distance of its nearest, with each distance scaled by the two atoms' covalent radii, and any within the sum of those radii.

F1-1, one ordering of polymorph F1, has 25 atoms in the cell that was calculated.
Its relaxation, from the learned potential's structure, with the volume in Å³/atom, the pressure in GPa, the largest force in eV/Å and the energy in meV/atom above the last step's:
11.189 -0.12 0.206 +0.35
11.143 -0.03 0.023 0.00
Relaxed:
Cm; a 38.689, b 3.091, c 4.659, α 90.0, β 90.2, γ 90.0
Mg 2a 0.047 0.500 0.239
Mg 2a 0.430 0.000 0.237
Mg 2a 0.105 0.000 0.743
Mg 2a 0.488 0.500 0.738
Mg 2a 0.372 0.500 0.732
Zn 2a 0.165 0.500 0.237
Zn 2a 0.250 0.500 0.178
Zn 2a 0.302 0.000 0.745
Zn 2a 0.218 0.000 0.674
O 2a 0.257 0.000 0.939
O 2a 0.211 0.500 0.437
F 2a 0.286 0.500 0.479
F 2a 0.183 0.000 0.981
F 2a 0.126 0.500 0.951
F 2a 0.011 0.500 0.939
F 2a 0.466 0.000 0.537
F 2a 0.393 0.000 0.943
F 2a 0.143 0.000 0.458
F 2a 0.069 0.000 0.038
F 2a 0.452 0.500 0.036
F 2a 0.327 0.500 0.950
F 2a 0.349 0.000 0.538
F 2a 0.083 0.500 0.536
F 2a 0.024 0.000 0.440
F 2a 0.408 0.500 0.439
Mg has 6 F at 1.96–2.01 Å; Zn has 4 or 6 O/F at 1.92–2.08 Å.
By those neighbours, the Mg polyhedra share corners and edges with one another and form sheets; the Zn polyhedra share corners and edges with one another and form sheets. All the bonds between cations and anions together form a three-dimensional network.

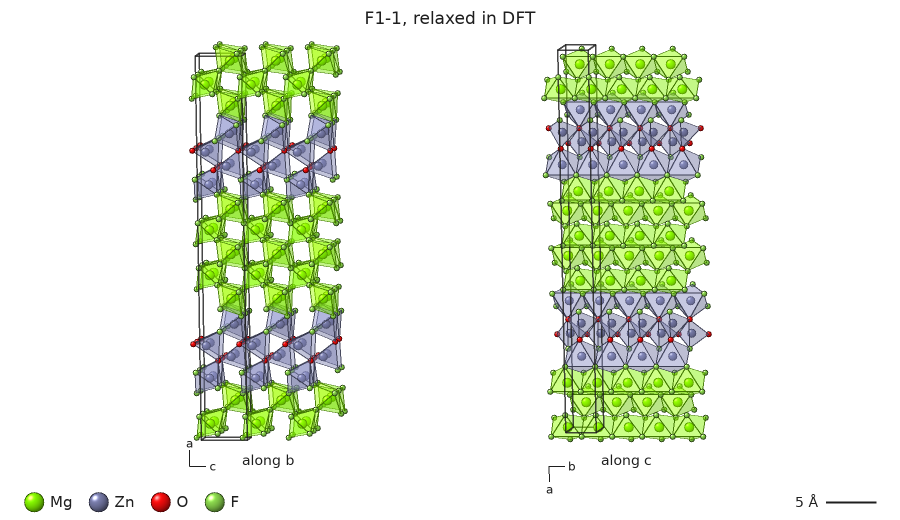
F1-1, relaxed in DFT, seen along b (left) and along c (right), with its conventional cell outlined. Polyhedra are drawn round Mg and Zn.

Volume 11.14 Å³/atom. Energy 0.0 meV/atom above DFT's lowest, where the learned potential had 0.0 above its own lowest of these.
On the final k-mesh, 8×5×2, the largest force is 0.029 eV/Å.
The gap is 2.54 eV, and direct to within 0.005 eV.
The valence top lies at Γ, and is 62% O p, 33% Zn d and 4% Zn p. Its inverse masses along x, y and z are 0.00, 2.12 and 0.47 per electron mass.
The conduction bottom lies at Γ, and is 53% Zn s, 19% O s, 11% F p, 8% F s and 4% O p. Its inverse masses along x, y and z are 0.04, 2.56 and 2.36 per electron mass.
The relaxation and the bands in r²SCAN+rVV10 took 1376 s on 16 CPU cores (Intel(R) Xeon(R) Processor).
In our DFT code, on that code's own k-mesh, r²SCAN without rVV10 gives a gap of 2.60 eV and the hybrid with 42.8% exact exchange 6.84 eV. That share is 1/ε∞, with ε∞ = 2.34 from r²SCAN's linear response for this state. Adding the shift gives 6.78 eV.
The bands nearest the valence top, in eV from it:
Γ: -1.98 -1.92 -1.73 -1.73 -1.22 -1.19 -0.65 0.00 2.55 4.92 5.62 6.62 6.80 7.32 8.58 8.68
C: -2.78 -2.77 -2.40 -2.10 -1.87 -1.85 -1.26 -1.14 6.64 6.75 8.28 8.35 8.66 8.79 10.33 10.45
C_2: -2.78 -2.77 -2.40 -2.10 -1.87 -1.85 -1.26 -1.14 6.64 6.75 8.28 8.35 8.66 8.79 10.33 10.45
Y_2: -1.98 -1.92 -1.73 -1.73 -1.22 -1.19 -0.65 0.00 2.55 4.88 5.97 6.02 7.10 7.51 8.06 9.12
M_2: -2.03 -2.01 -1.87 -1.78 -0.88 -0.83 -0.64 -0.62 5.06 5.11 6.44 6.51 7.78 7.87 8.23 8.24
D: -2.75 -2.70 -2.23 -2.04 -1.54 -1.53 -1.07 -0.98 7.36 7.44 8.17 8.24 8.90 9.06 10.24 10.26
D_2: -2.75 -2.70 -2.23 -2.04 -1.54 -1.53 -1.07 -0.98 7.36 7.44 8.17 8.24 8.90 9.06 10.24 10.26
A: -2.03 -2.01 -1.87 -1.78 -0.88 -0.83 -0.64 -0.62 5.06 5.11 6.44 6.51 7.76 7.84 8.27 8.32
L_2: -2.75 -2.70 -2.23 -2.04 -1.54 -1.53 -1.07 -0.98 7.36 7.45 8.17 8.24 8.90 9.06 10.24 10.26
V_2: -2.78 -2.77 -2.40 -2.10 -1.87 -1.85 -1.26 -1.14 6.65 6.74 8.28 8.35 8.67 8.79 10.34 10.43
0.2 of the way from Γ to C: -2.10 -1.90 -1.84 -1.77 -1.40 -1.16 -0.75 -0.28 2.92 5.14 5.89 6.80 6.99 7.56 8.76 8.92
0.4 of the way from Γ to C: -2.31 -2.12 -2.05 -1.78 -1.68 -1.16 -1.04 -0.75 3.76 5.69 6.58 7.31 7.45 8.12 9.24 9.47
0.6 of the way from Γ to C: -2.50 -2.45 -2.20 -1.83 -1.78 -1.57 -1.17 -0.99 4.80 6.36 7.36 7.92 8.12 8.87 9.58 9.88
0.8 of the way from Γ to C: -2.71 -2.61 -2.40 -2.03 -1.86 -1.67 -1.36 -1.05 5.87 6.84 7.89 8.29 8.97 9.20 9.38 9.80
0.2 of the way from C_2 to Y_2: -2.70 -2.60 -2.39 -2.03 -1.86 -1.65 -1.37 -1.04 5.82 6.83 7.87 8.27 9.01 9.16 9.38 9.78
0.4 of the way from C_2 to Y_2: -2.49 -2.45 -2.19 -1.82 -1.77 -1.57 -1.15 -0.99 4.76 6.33 7.37 7.77 8.19 8.86 9.55 9.81
0.6 of the way from C_2 to Y_2: -2.31 -2.11 -2.04 -1.78 -1.67 -1.14 -1.04 -0.74 3.74 5.66 6.75 6.90 7.69 8.16 8.94 9.68
0.8 of the way from C_2 to Y_2: -2.09 -1.90 -1.84 -1.77 -1.40 -1.16 -0.74 -0.28 2.91 5.10 6.20 6.25 7.28 7.68 8.31 9.31
0.2 of the way from Y_2 to Γ: -1.98 -1.92 -1.73 -1.73 -1.22 -1.19 -0.65 0.00 2.55 4.88 5.87 6.13 7.09 7.48 8.10 9.10
0.4 of the way from Y_2 to Γ: -1.98 -1.92 -1.73 -1.73 -1.22 -1.19 -0.65 0.00 2.55 4.89 5.77 6.26 7.05 7.41 8.21 9.02
0.6 of the way from Y_2 to Γ: -1.98 -1.92 -1.73 -1.73 -1.22 -1.19 -0.65 0.00 2.55 4.91 5.69 6.40 6.97 7.36 8.34 8.90
0.8 of the way from Y_2 to Γ: -1.98 -1.92 -1.73 -1.73 -1.22 -1.19 -0.65 0.00 2.55 4.92 5.64 6.54 6.87 7.33 8.47 8.78
0.2 of the way from Γ to M_2: -1.99 -1.93 -1.80 -1.73 -1.17 -1.09 -0.72 -0.03 2.71 5.00 5.75 6.60 6.91 7.29 8.47 8.78
0.4 of the way from Γ to M_2: -2.05 -1.99 -1.75 -1.75 -1.09 -0.91 -0.88 -0.12 3.13 5.20 6.09 6.67 6.86 7.42 8.33 8.91
0.6 of the way from Γ to M_2: -2.15 -2.00 -1.76 -1.68 -1.02 -0.98 -0.77 -0.27 3.72 5.53 6.42 6.51 6.95 7.78 8.20 8.57
0.8 of the way from Γ to M_2: -2.12 -2.01 -1.77 -1.75 -0.99 -0.82 -0.76 -0.44 4.40 5.67 6.12 6.71 7.44 7.83 8.11 8.55
0.2 of the way from M_2 to D: -2.16 -2.12 -1.84 -1.79 -0.98 -0.95 -0.74 -0.72 5.28 5.33 6.62 6.71 8.00 8.07 8.42 8.43
0.4 of the way from M_2 to D: -2.39 -2.26 -1.95 -1.88 -1.28 -1.26 -0.83 -0.78 5.81 5.87 7.09 7.21 8.52 8.57 8.92 8.94
0.6 of the way from M_2 to D: -2.62 -2.33 -2.23 -2.06 -1.44 -1.41 -0.93 -0.86 6.44 6.51 7.67 7.84 9.01 9.06 9.65 9.67
0.8 of the way from M_2 to D: -2.75 -2.56 -2.25 -2.08 -1.50 -1.49 -1.03 -0.94 7.03 7.10 8.13 8.28 8.98 9.07 10.12 10.22
0.2 of the way from D_2 to A: -2.75 -2.58 -2.25 -2.08 -1.50 -1.49 -1.03 -0.95 7.05 7.13 8.14 8.28 8.97 9.06 10.12 10.22
0.4 of the way from D_2 to A: -2.63 -2.33 -2.24 -2.06 -1.44 -1.42 -0.93 -0.86 6.46 6.53 7.69 7.86 9.02 9.07 9.70 9.71
0.6 of the way from D_2 to A: -2.39 -2.27 -1.96 -1.89 -1.29 -1.27 -0.83 -0.78 5.82 5.88 7.11 7.23 8.52 8.56 9.01 9.03
0.8 of the way from D_2 to A: -2.16 -2.12 -1.84 -1.79 -0.98 -0.95 -0.74 -0.72 5.29 5.34 6.63 6.71 7.98 8.04 8.48 8.52
0.2 of the way from A to Γ: -2.12 -2.01 -1.77 -1.75 -0.99 -0.82 -0.76 -0.44 4.39 5.67 6.12 6.69 7.46 7.87 8.07 8.47
0.4 of the way from A to Γ: -2.15 -2.00 -1.76 -1.68 -1.02 -0.98 -0.77 -0.27 3.72 5.53 6.42 6.44 7.12 7.57 8.37 8.51
0.6 of the way from A to Γ: -2.05 -1.99 -1.75 -1.75 -1.09 -0.91 -0.88 -0.12 3.13 5.21 6.03 6.78 6.88 7.28 8.53 8.72
0.8 of the way from A to Γ: -1.99 -1.93 -1.80 -1.73 -1.17 -1.09 -0.72 -0.03 2.71 5.00 5.73 6.67 6.85 7.27 8.58 8.67
0.2 of the way from L_2 to Γ: -2.73 -2.58 -2.25 -2.08 -1.56 -1.49 -1.05 -0.96 6.66 7.54 7.99 8.23 8.79 9.25 10.01 10.16
0.4 of the way from L_2 to Γ: -2.57 -2.36 -2.28 -1.98 -1.66 -1.46 -0.94 -0.87 5.43 7.03 7.63 7.74 8.66 9.01 9.32 9.52
0.6 of the way from L_2 to Γ: -2.35 -2.17 -2.06 -1.68 -1.65 -1.36 -0.90 -0.66 4.15 5.98 6.88 7.42 7.57 8.14 9.15 9.41
0.8 of the way from L_2 to Γ: -2.11 -1.94 -1.83 -1.78 -1.39 -1.05 -0.82 -0.28 3.05 5.21 5.99 6.84 7.05 7.51 8.74 8.91
0.2 of the way from Γ to V_2: -2.10 -1.90 -1.84 -1.77 -1.40 -1.16 -0.74 -0.28 2.91 5.14 5.89 6.78 7.00 7.56 8.73 8.94
0.4 of the way from Γ to V_2: -2.31 -2.11 -2.04 -1.78 -1.67 -1.15 -1.04 -0.75 3.75 5.68 6.58 7.24 7.50 8.12 9.19 9.50
0.6 of the way from Γ to V_2: -2.50 -2.45 -2.20 -1.83 -1.77 -1.57 -1.16 -0.99 4.78 6.35 7.35 7.88 8.13 8.86 9.58 9.86
0.8 of the way from Γ to V_2: -2.71 -2.60 -2.40 -2.03 -1.86 -1.66 -1.36 -1.05 5.85 6.84 7.88 8.28 8.99 9.18 9.38 9.79
The density of states per eV and atom, smeared by 0.1 eV, against the energy in eV from the valence top. An orbital's share counts only what lies in the atoms' spheres. Energies with no states are left out. Columns: total, O p, F p, Zn d.
-7.2: 0.01 0.00 0.00 0.00
-7.0: 0.08 0.00 0.04 0.02
-6.8: 0.13 0.00 0.06 0.03
-6.6: 0.33 0.01 0.15 0.08
-6.4: 0.51 0.04 0.20 0.14
-6.2: 0.81 0.08 0.26 0.28
-6.0: 1.03 0.09 0.34 0.38
-5.8: 1.12 0.08 0.43 0.37
-5.6: 1.07 0.07 0.42 0.36
-5.4: 1.10 0.06 0.45 0.36
-5.2: 1.09 0.04 0.51 0.30
-5.0: 0.95 0.02 0.46 0.27
-4.8: 1.17 0.02 0.52 0.42
-4.6: 1.41 0.01 0.53 0.66
-4.4: 1.59 0.01 0.56 0.81
-4.2: 1.39 0.01 0.63 0.54
-4.0: 1.40 0.02 0.71 0.45
-3.8: 1.49 0.01 0.91 0.32
-3.6: 1.51 0.02 0.97 0.28
-3.4: 1.27 0.03 0.79 0.25
-3.2: 1.49 0.02 1.03 0.20
-3.0: 1.61 0.02 1.16 0.18
-2.8: 1.08 0.03 0.77 0.12
-2.6: 0.53 0.03 0.33 0.09
-2.4: 0.36 0.03 0.18 0.10
-2.2: 0.38 0.04 0.15 0.14
-2.0: 0.35 0.04 0.13 0.13
-1.8: 0.39 0.07 0.12 0.14
-1.6: 0.32 0.10 0.06 0.10
-1.4: 0.19 0.07 0.03 0.06
-1.2: 0.22 0.08 0.03 0.07
-1.0: 0.37 0.14 0.05 0.12
-0.8: 0.26 0.11 0.03 0.09
-0.6: 0.07 0.03 0.01 0.02
-0.4: 0.06 0.03 0.00 0.02
-0.2: 0.02 0.01 0.00 0.01
0.0: 0.02 0.01 0.00 0.00
2.6: 0.01 0.00 0.00 0.00
3.0: 0.02 0.00 0.00 0.00
3.2: 0.02 0.00 0.00 0.00
3.4: 0.01 0.00 0.00 0.00
3.6: 0.03 0.00 0.00 0.00
4.2: 0.02 0.00 0.00 0.00
4.4: 0.03 0.00 0.00 0.00
4.6: 0.05 0.01 0.00 0.00
4.8: 0.04 0.00 0.00 0.00
5.0: 0.01 0.00 0.00 0.00
5.2: 0.03 0.00 0.00 0.00
5.4: 0.03 0.00 0.00 0.00
5.6: 0.09 0.01 0.01 0.00
5.8: 0.05 0.01 0.00 0.00
6.0: 0.08 0.01 0.01 0.00
6.2: 0.06 0.01 0.01 0.00
6.4: 0.13 0.01 0.01 0.00
6.6: 0.08 0.01 0.01 0.00
6.8: 0.14 0.01 0.01 0.00
7.0: 0.15 0.01 0.02 0.00
7.2: 0.15 0.01 0.02 0.00
7.4: 0.11 0.01 0.01 0.00
7.6: 0.13 0.01 0.01 0.00
7.8: 0.18 0.01 0.02 0.00
8.0: 0.13 0.01 0.01 0.00
8.2: 0.19 0.02 0.02 0.01
8.4: 0.13 0.01 0.01 0.00
8.6: 0.14 0.01 0.02 0.00
8.8: 0.22 0.02 0.02 0.00
9.0: 0.19 0.01 0.02 0.00
9.2: 0.21 0.01 0.02 0.00
9.4: 0.17 0.01 0.02 0.00
9.6: 0.16 0.01 0.02 0.00
9.8: 0.19 0.01 0.03 0.00
10.0: 0.18 0.01 0.02 0.00
10.2: 0.22 0.01 0.02 0.00
10.4: 0.33 0.01 0.04 0.01
10.6: 0.28 0.01 0.03 0.00
10.8: 0.23 0.01 0.03 0.00
11.0: 0.33 0.01 0.04 0.00
11.2: 0.39 0.01 0.04 0.01
11.4: 0.36 0.01 0.04 0.01
11.6: 0.28 0.01 0.03 0.01
11.8: 0.31 0.01 0.04 0.00
12.0: 0.39 0.01 0.04 0.01
12.2: 0.30 0.01 0.03 0.00
12.4: 0.38 0.01 0.04 0.01
12.6: 0.33 0.01 0.04 0.01
12.8: 0.25 0.00 0.03 0.00
13.0: 0.36 0.01 0.05 0.01
13.2: 0.36 0.01 0.05 0.01
13.4: 0.33 0.00 0.05 0.01
13.6: 0.39 0.01 0.06 0.01
13.8: 0.40 0.01 0.05 0.01
14.0: 0.45 0.01 0.06 0.01

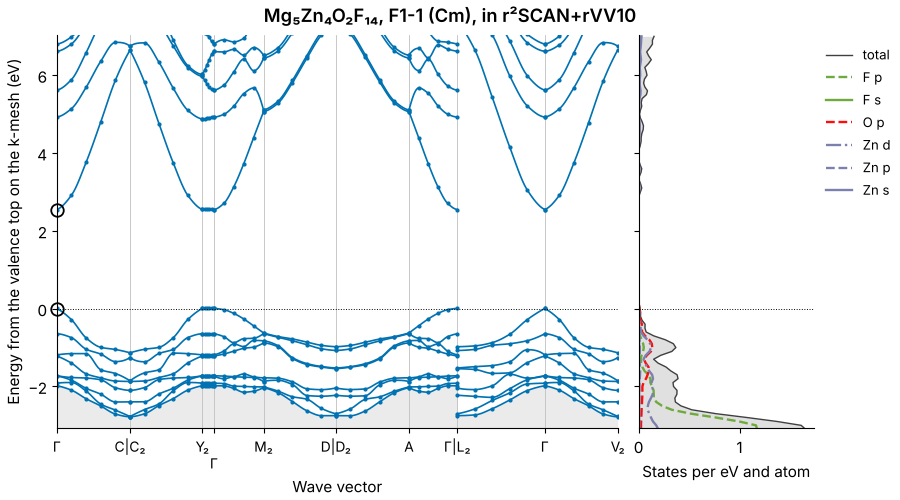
Bands and density of states of F1-1, in its cell of 25 atoms. The gap is 2.54 eV and direct. The valence top lies at Γ with most weight on O p, and the conduction bottom at Γ with most on Zn s. Dots are calculated levels and lines join them in order of energy; only 16 bands round the valence top were kept, and any others lie in the grey areas. Rings mark the band edges.

F1-133, an ordering of polymorph F1, has 50 atoms in the cell that was calculated.
Its relaxation, from the learned potential's structure, with the volume in Å³/atom, the pressure in GPa, the largest force in eV/Å and the energy in meV/atom above the last step's:
11.276 -0.54 0.603 +6.75
11.147 +0.08 0.118 +0.22
11.162 +0.18 0.071 +0.33
11.166 +0.04 0.024 0.00
Relaxed:
P1; a 5.590, b 5.590, c 19.443, α 92.5, β 92.6, γ 112.8
Mg 0.553 0.783 0.671
Mg 0.666 0.904 0.141
Mg 0.578 0.318 0.788
Mg 0.138 0.876 0.024
Mg 0.195 0.932 0.258
Mg 0.108 0.345 0.906
Mg 0.983 0.713 0.394
Mg 0.077 0.816 0.788
Mg 0.635 0.374 0.024
Mg 0.697 0.433 0.258
Zn 0.608 0.845 0.906
Zn 0.536 0.717 0.501
Zn 0.478 0.221 0.397
Zn 0.554 0.228 0.565
Zn 0.049 0.286 0.668
Zn 0.165 0.405 0.142
Zn 0.035 0.211 0.499
Zn 0.053 0.731 0.563
O 0.403 0.342 0.487
O 0.423 0.865 0.579
O 0.899 0.841 0.485
O 0.927 0.365 0.578
F 0.356 0.839 0.428
F 0.425 0.414 0.634
F 0.213 0.161 0.746
F 0.275 0.214 0.979
F 0.498 0.036 0.068
F 0.330 0.278 0.218
F 0.695 0.148 0.712
F 0.956 0.988 0.861
F 0.512 0.546 0.096
F 0.108 0.050 0.349
F 0.554 0.098 0.304
F 0.440 0.976 0.831
F 0.773 0.215 0.951
F 0.330 0.777 0.185
F 0.875 0.358 0.428
F 0.904 0.893 0.634
F 0.713 0.661 0.747
F 0.777 0.712 0.979
F 0.996 0.538 0.068
F 0.830 0.777 0.215
F 0.209 0.662 0.712
F 0.443 0.475 0.861
F 0.001 0.036 0.096
F 0.625 0.567 0.349
F 0.056 0.594 0.302
F 0.942 0.474 0.832
F 0.261 0.703 0.951
F 0.815 0.262 0.185
Mg has 6 O/F at 1.95–2.04 Å; Zn has 4 or 6 O/F at 1.91–2.10 Å.
By those neighbours, the Mg polyhedra share corners and edges with one another and form sheets; the Zn polyhedra share corners with one another and form isolated groups and sheets. All the bonds between cations and anions together form a three-dimensional network.

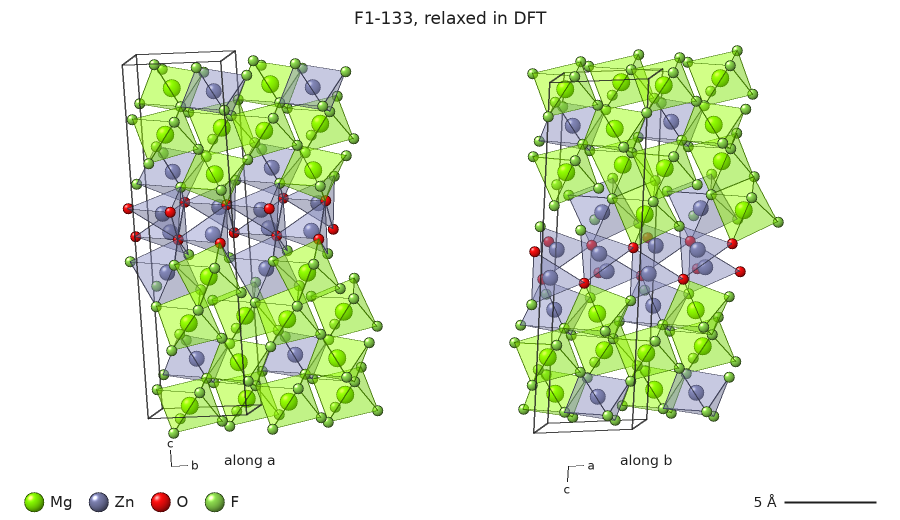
F1-133, relaxed in DFT, seen along a (left) and along b (right), with its conventional cell outlined. Polyhedra are drawn round Mg and Zn.

Volume 11.17 Å³/atom. Energy +8.8 meV/atom above DFT's lowest, where the learned potential had +8.9 above its own lowest of these.
On the final k-mesh, 5×5×2, the largest force is 0.024 eV/Å.
The gap is 2.71 eV, and direct.
The valence top lies at k = (0.000, 0.000, 0.000) in the calculated cell's axes, and is 62% O p, 33% Zn d and 4% Zn p. Its inverse masses along x, y and z are 0.95, 1.57 and 0.00 per electron mass.
The conduction bottom lies at k = (0.000, 0.000, 0.000) in the calculated cell's axes, and is 48% Zn s, 20% O s, 10% F p, 8% F s and 8% O p. Its inverse masses along x, y and z are 2.27, 2.37 and 0.07 per electron mass.
The relaxation and the bands in r²SCAN+rVV10 took 4237 s on 16 CPU cores (AMD EPYC).
In our DFT code, on that code's own k-mesh, r²SCAN without rVV10 gives a gap of 2.77 eV and the hybrid with 42.8% exact exchange 6.98 eV. That share is 1/ε∞, with ε∞ = 2.34 from r²SCAN's linear response for F1-1, since this one's own ε∞ wasn't calculated. Adding the shift gives 6.92 eV.
The density of states per eV and atom, smeared by 0.1 eV, against the energy in eV from the valence top. An orbital's share counts only what lies in the atoms' spheres. Energies with no states are left out. Columns: total, F p, Zn d, O p.
-7.2: 0.01 0.01 0.00 0.00
-7.0: 0.09 0.05 0.01 0.00
-6.8: 0.26 0.14 0.04 0.00
-6.6: 0.52 0.27 0.10 0.01
-6.4: 0.78 0.37 0.18 0.03
-6.2: 1.05 0.41 0.33 0.06
-6.0: 1.26 0.46 0.45 0.09
-5.8: 1.18 0.44 0.42 0.08
-5.6: 1.14 0.45 0.40 0.06
-5.4: 1.16 0.46 0.43 0.06
-5.2: 1.13 0.47 0.40 0.04
-5.0: 1.09 0.51 0.35 0.02
-4.8: 1.14 0.52 0.41 0.02
-4.6: 1.38 0.58 0.58 0.02
-4.4: 1.59 0.68 0.67 0.02
-4.2: 1.44 0.71 0.49 0.02
-4.0: 1.50 0.85 0.40 0.02
-3.8: 1.43 0.87 0.33 0.01
-3.6: 1.25 0.81 0.22 0.01
-3.4: 1.54 1.06 0.22 0.02
-3.2: 1.50 1.06 0.19 0.02
-3.0: 0.94 0.64 0.12 0.03
-2.8: 0.47 0.29 0.08 0.03
-2.6: 0.35 0.17 0.10 0.03
-2.4: 0.55 0.23 0.21 0.05
-2.2: 0.63 0.26 0.24 0.06
-2.0: 0.32 0.11 0.12 0.05
-1.8: 0.21 0.03 0.06 0.07
-1.6: 0.22 0.03 0.06 0.09
-1.4: 0.27 0.03 0.08 0.11
-1.2: 0.29 0.02 0.08 0.13
-1.0: 0.25 0.02 0.08 0.11
-0.8: 0.14 0.01 0.04 0.07
-0.6: 0.03 0.00 0.01 0.02
-0.4: 0.05 0.00 0.01 0.03
-0.2: 0.03 0.00 0.01 0.02
0.0: 0.01 0.00 0.00 0.01
3.2: 0.04 0.00 0.00 0.00
3.4: 0.01 0.00 0.00 0.00
3.8: 0.01 0.00 0.00 0.00
4.0: 0.02 0.00 0.00 0.00
4.2: 0.04 0.00 0.00 0.00
4.4: 0.02 0.00 0.00 0.00
4.6: 0.01 0.00 0.00 0.00
4.8: 0.03 0.00 0.00 0.00
5.0: 0.05 0.00 0.00 0.00
5.2: 0.04 0.00 0.00 0.00
5.4: 0.08 0.01 0.00 0.01
5.6: 0.08 0.01 0.00 0.01
5.8: 0.10 0.01 0.00 0.01
6.0: 0.09 0.01 0.00 0.01
6.2: 0.11 0.02 0.00 0.01
6.4: 0.15 0.02 0.00 0.01
6.6: 0.17 0.02 0.00 0.02
6.8: 0.10 0.01 0.00 0.01
7.0: 0.11 0.01 0.00 0.01
7.2: 0.13 0.01 0.00 0.01
7.4: 0.12 0.01 0.01 0.01
7.6: 0.06 0.01 0.00 0.01
7.8: 0.08 0.01 0.00 0.00
8.0: 0.14 0.02 0.00 0.00
8.2: 0.21 0.02 0.00 0.01
8.4: 0.23 0.02 0.00 0.01
8.6: 0.22 0.02 0.00 0.01
8.8: 0.19 0.02 0.00 0.01
9.0: 0.19 0.02 0.00 0.01
9.2: 0.17 0.02 0.00 0.01
9.4: 0.18 0.02 0.00 0.01
9.6: 0.19 0.02 0.00 0.01
9.8: 0.20 0.02 0.00 0.01
10.0: 0.23 0.03 0.00 0.01
10.2: 0.30 0.03 0.00 0.01
10.4: 0.31 0.04 0.00 0.01
10.6: 0.29 0.03 0.00 0.01
10.8: 0.30 0.03 0.00 0.01
11.0: 0.31 0.03 0.00 0.01
11.2: 0.28 0.03 0.00 0.01
11.4: 0.31 0.03 0.00 0.01
11.6: 0.35 0.04 0.01 0.01
11.8: 0.29 0.03 0.01 0.01
12.0: 0.28 0.03 0.00 0.01
12.2: 0.34 0.04 0.01 0.01
12.4: 0.31 0.04 0.01 0.01
12.6: 0.31 0.04 0.00 0.01
12.8: 0.36 0.05 0.01 0.01
13.0: 0.37 0.05 0.01 0.01
13.2: 0.40 0.06 0.01 0.01
13.4: 0.41 0.06 0.01 0.01
13.6: 0.43 0.06 0.01 0.01
13.8: 0.41 0.05 0.01 0.01

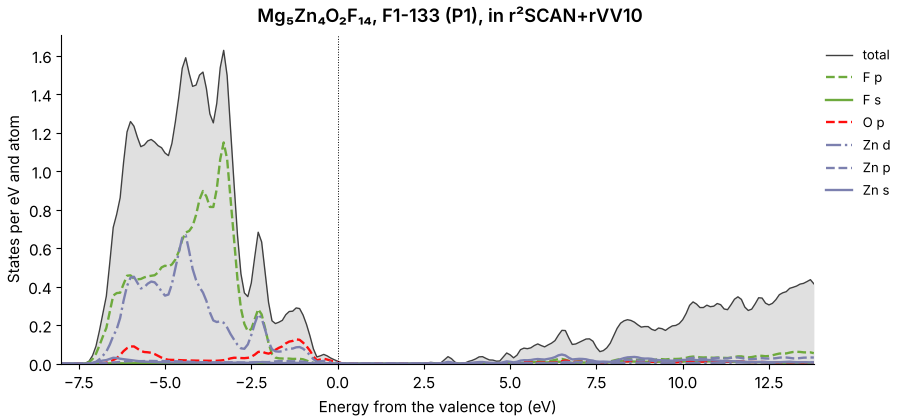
Density of states of F1-133, smeared by 0.1 eV. The gap on the k-mesh is 2.71 eV. The valence top has most weight on O p, and the conduction bottom on Zn s. No bands along a path were calculated for this cell of 50 atoms.

F1-21, an ordering of polymorph F1, has 50 atoms in the cell that was calculated.
Its relaxation, from the learned potential's structure, with the volume in Å³/atom, the pressure in GPa, the largest force in eV/Å and the energy in meV/atom above the last step's:
11.276 -0.61 0.597 +4.89
11.151 -0.07 0.113 +0.10
11.145 +0.20 0.035 +0.06
11.153 +0.09 0.025 0.00
Relaxed:
P1; a 5.589, b 5.590, c 19.428, α 92.3, β 92.7, γ 112.8
Mg 0.606 0.847 0.906
Mg 0.575 0.320 0.790
Mg 0.136 0.874 0.023
Mg 0.198 0.932 0.258
Mg 0.107 0.346 0.906
Mg 0.166 0.405 0.141
Mg 0.984 0.712 0.394
Mg 0.075 0.820 0.790
Mg 0.637 0.376 0.023
Mg 0.697 0.431 0.258
Zn 0.548 0.787 0.670
Zn 0.666 0.904 0.141
Zn 0.539 0.713 0.499
Zn 0.479 0.219 0.396
Zn 0.555 0.227 0.565
Zn 0.048 0.287 0.670
Zn 0.036 0.211 0.499
Zn 0.053 0.729 0.563
O 0.404 0.339 0.486
O 0.425 0.862 0.578
O 0.902 0.840 0.485
O 0.928 0.364 0.578
F 0.357 0.838 0.428
F 0.418 0.399 0.634
F 0.211 0.163 0.748
F 0.275 0.214 0.978
F 0.497 0.036 0.067
F 0.331 0.277 0.216
F 0.698 0.158 0.713
F 0.946 0.984 0.863
F 0.501 0.533 0.096
F 0.110 0.050 0.349
F 0.556 0.096 0.303
F 0.439 0.978 0.833
F 0.768 0.209 0.951
F 0.318 0.764 0.185
F 0.876 0.357 0.428
F 0.918 0.900 0.634
F 0.711 0.663 0.748
F 0.773 0.716 0.979
F 0.997 0.537 0.068
F 0.831 0.777 0.217
F 0.199 0.658 0.714
F 0.447 0.486 0.862
F 0.014 0.047 0.096
F 0.625 0.565 0.349
F 0.057 0.594 0.303
F 0.940 0.477 0.833
F 0.266 0.707 0.951
F 0.829 0.275 0.185
Mg has 6 O/F at 1.95–2.02 Å; Zn has 4 or 6 O/F at 1.91–2.10 Å.
By those neighbours, the Mg polyhedra share corners and edges with one another and form sheets; the Zn polyhedra share corners and edges with one another and form isolated groups and sheets. All the bonds between cations and anions together form a three-dimensional network.

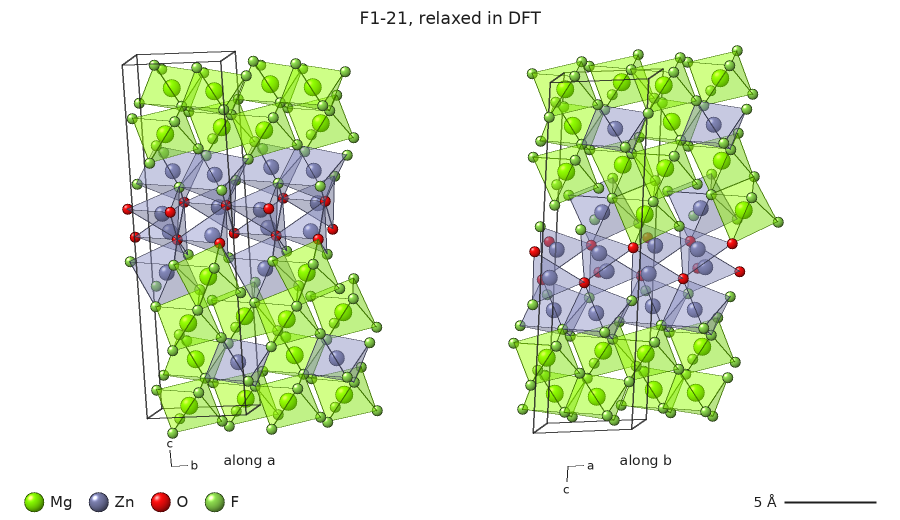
F1-21, relaxed in DFT, seen along a (left) and along b (right), with its conventional cell outlined. Polyhedra are drawn round Mg and Zn.

Volume 11.15 Å³/atom. Energy +5.0 meV/atom above DFT's lowest, where the learned potential had +4.8 above its own lowest of these.
On the final k-mesh, 5×5×2, the largest force is 0.024 eV/Å.
The gap is 2.62 eV, and direct.
The valence top lies at k = (0.000, 0.000, 0.000) in the calculated cell's axes, and is 62% O p, 33% Zn d and 4% Zn p. Its inverse masses along x, y and z are 0.97, 1.60 and 0.00 per electron mass.
The conduction bottom lies at k = (0.000, 0.000, 0.000) in the calculated cell's axes, and is 51% Zn s, 19% O s, 11% F p, 8% F s and 6% O p. Its inverse masses along x, y and z are 2.34, 2.42 and 0.05 per electron mass.
The relaxation and the bands in r²SCAN+rVV10 took 4419 s on 16 CPU cores (AMD EPYC).
In our DFT code, on that code's own k-mesh, r²SCAN without rVV10 gives a gap of 2.68 eV and the hybrid with 42.8% exact exchange 6.91 eV. That share is 1/ε∞, with ε∞ = 2.34 from r²SCAN's linear response for F1-1, since this one's own ε∞ wasn't calculated. Adding the shift gives 6.85 eV.
The density of states per eV and atom, smeared by 0.1 eV, against the energy in eV from the valence top. An orbital's share counts only what lies in the atoms' spheres. Energies with no states are left out. Columns: total, F p, Zn d, O p.
-7.2: 0.01 0.01 0.00 0.00
-7.0: 0.10 0.05 0.02 0.00
-6.8: 0.15 0.08 0.03 0.00
-6.6: 0.40 0.19 0.07 0.01
-6.4: 0.75 0.33 0.19 0.04
-6.2: 0.96 0.36 0.31 0.07
-6.0: 1.22 0.44 0.44 0.09
-5.8: 1.12 0.43 0.38 0.08
-5.6: 1.08 0.43 0.36 0.06
-5.4: 1.14 0.46 0.39 0.06
-5.2: 1.03 0.45 0.34 0.04
-5.0: 0.96 0.45 0.30 0.02
-4.8: 1.19 0.54 0.41 0.02
-4.6: 1.47 0.57 0.67 0.02
-4.4: 1.58 0.62 0.73 0.02
-4.2: 1.43 0.69 0.51 0.01
-4.0: 1.49 0.83 0.40 0.01
-3.8: 1.48 0.90 0.33 0.01
-3.6: 1.33 0.84 0.26 0.02
-3.4: 1.41 0.94 0.22 0.02
-3.2: 1.56 1.11 0.19 0.02
-3.0: 1.28 0.91 0.15 0.03
-2.8: 0.72 0.48 0.11 0.03
-2.6: 0.36 0.20 0.08 0.03
-2.4: 0.35 0.14 0.12 0.03
-2.2: 0.57 0.24 0.22 0.05
-2.0: 0.44 0.15 0.16 0.06
-1.8: 0.24 0.04 0.08 0.07
-1.6: 0.22 0.03 0.07 0.09
-1.4: 0.23 0.02 0.07 0.09
-1.2: 0.29 0.03 0.09 0.12
-1.0: 0.29 0.03 0.09 0.12
-0.8: 0.19 0.01 0.06 0.09
-0.6: 0.05 0.00 0.01 0.02
-0.4: 0.05 0.00 0.01 0.03
-0.2: 0.03 0.00 0.01 0.02
0.0: 0.01 0.00 0.00 0.01
2.6: 0.01 0.00 0.00 0.00
3.0: 0.02 0.00 0.00 0.00
3.2: 0.03 0.00 0.00 0.00
3.8: 0.01 0.00 0.00 0.00
4.0: 0.03 0.00 0.00 0.00
4.2: 0.03 0.00 0.00 0.00
4.4: 0.02 0.00 0.00 0.00
4.6: 0.01 0.00 0.00 0.00
4.8: 0.03 0.00 0.00 0.00
5.0: 0.03 0.00 0.00 0.00
5.2: 0.07 0.01 0.00 0.01
5.4: 0.08 0.01 0.00 0.01
5.6: 0.06 0.01 0.00 0.00
5.8: 0.06 0.01 0.00 0.00
6.0: 0.09 0.01 0.00 0.01
6.2: 0.09 0.01 0.00 0.01
6.4: 0.10 0.01 0.00 0.01
6.6: 0.16 0.02 0.00 0.02
6.8: 0.13 0.01 0.00 0.01
7.0: 0.11 0.01 0.00 0.01
7.2: 0.13 0.01 0.00 0.01
7.4: 0.12 0.01 0.00 0.01
7.6: 0.15 0.02 0.00 0.01
7.8: 0.10 0.01 0.00 0.01
8.0: 0.15 0.02 0.00 0.01
8.2: 0.15 0.01 0.00 0.01
8.4: 0.19 0.02 0.00 0.01
8.6: 0.18 0.02 0.00 0.01
8.8: 0.23 0.02 0.00 0.01
9.0: 0.22 0.02 0.00 0.01
9.2: 0.17 0.02 0.00 0.01
9.4: 0.14 0.02 0.00 0.01
9.6: 0.17 0.02 0.00 0.01
9.8: 0.20 0.03 0.00 0.01
10.0: 0.25 0.03 0.00 0.01
10.2: 0.27 0.03 0.00 0.01
10.4: 0.26 0.03 0.00 0.01
10.6: 0.28 0.03 0.00 0.01
10.8: 0.30 0.03 0.00 0.01
11.0: 0.31 0.03 0.00 0.01
11.2: 0.35 0.04 0.01 0.01
11.4: 0.35 0.04 0.01 0.01
11.6: 0.31 0.03 0.01 0.01
11.8: 0.34 0.04 0.01 0.01
12.0: 0.29 0.03 0.00 0.01
12.2: 0.34 0.04 0.01 0.01
12.4: 0.33 0.04 0.01 0.01
12.6: 0.30 0.04 0.00 0.01
12.8: 0.30 0.04 0.01 0.01
13.0: 0.38 0.05 0.01 0.01
13.2: 0.38 0.06 0.01 0.01
13.4: 0.40 0.06 0.01 0.01
13.6: 0.37 0.06 0.01 0.00
13.8: 0.41 0.05 0.01 0.01
14.0: 0.39 0.05 0.01 0.01

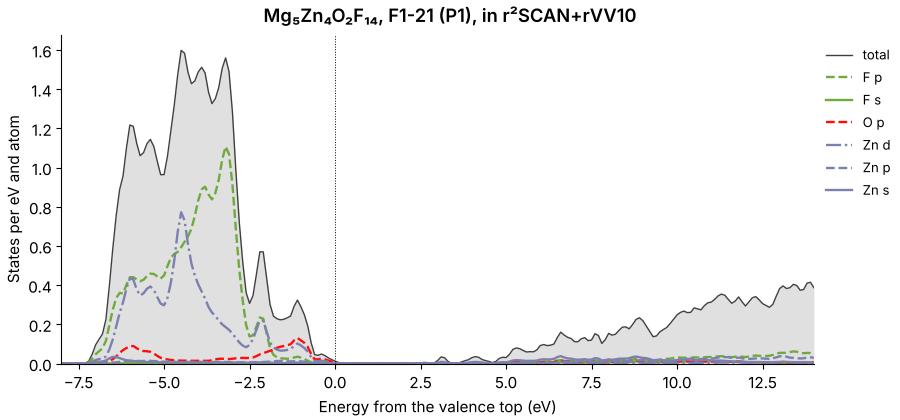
Density of states of F1-21, smeared by 0.1 eV. The gap on the k-mesh is 2.62 eV. The valence top has most weight on O p, and the conduction bottom on Zn s. No bands along a path were calculated for this cell of 50 atoms.

F1-235, an ordering of polymorph F1, has 50 atoms in the cell that was calculated.
Relaxed:
P1; a 5.583, b 5.583, c 19.490, α 92.5, β 92.6, γ 112.8
Mg 0.665 0.904 0.141
Mg 0.484 0.212 0.395
Mg 0.137 0.876 0.025
Mg 0.198 0.931 0.258
Mg 0.054 0.283 0.670
Mg 0.107 0.345 0.907
Mg 0.165 0.406 0.141
Mg 0.985 0.713 0.395
Mg 0.075 0.817 0.788
Mg 0.636 0.375 0.025
Zn 0.546 0.787 0.667
Zn 0.608 0.846 0.907
Zn 0.537 0.712 0.499
Zn 0.554 0.231 0.564
Zn 0.578 0.318 0.788
Zn 0.036 0.214 0.500
Zn 0.051 0.729 0.563
Zn 0.694 0.434 0.257
O 0.401 0.340 0.485
O 0.425 0.864 0.577
O 0.902 0.842 0.485
O 0.925 0.366 0.578
F 0.363 0.850 0.428
F 0.407 0.394 0.634
F 0.205 0.157 0.746
F 0.275 0.214 0.980
F 0.498 0.035 0.069
F 0.321 0.273 0.215
F 0.709 0.163 0.710
F 0.956 0.988 0.862
F 0.505 0.541 0.097
F 0.121 0.054 0.350
F 0.554 0.089 0.304
F 0.437 0.967 0.831
F 0.772 0.216 0.952
F 0.326 0.767 0.185
F 0.864 0.350 0.427
F 0.922 0.913 0.633
F 0.713 0.672 0.746
F 0.776 0.714 0.981
F 0.997 0.538 0.070
F 0.835 0.786 0.215
F 0.192 0.646 0.712
F 0.443 0.476 0.863
F 0.006 0.044 0.096
F 0.619 0.557 0.352
F 0.062 0.597 0.304
F 0.948 0.481 0.833
F 0.261 0.703 0.953
F 0.824 0.266 0.183
Mg has 6 O/F at 1.96–2.04 Å; Zn has 4 or 6 O/F at 1.91–2.09 Å.
By those neighbours, the Mg polyhedra share corners and edges with one another and form sheets; the Zn polyhedra share corners with one another and form isolated groups and sheets. All the bonds between cations and anions together form a three-dimensional network.
Volume 11.17 Å³/atom. Energy +13.1 meV/atom above DFT's lowest, where the learned potential had +13.2 above its own lowest of these.
On the final k-mesh, 5×5×2, the largest force is 0.028 eV/Å.
The gap is 2.75 eV, and direct.
The valence top lies at k = (0.000, 0.000, 0.000) in the calculated cell's axes, and is 62% O p, 32% Zn d and 4% Zn p. Its inverse masses along x, y and z are 0.94, 1.56 and 0.00 per electron mass.
The conduction bottom lies at k = (0.000, 0.000, 0.000) in the calculated cell's axes, and is 47% Zn s, 19% O s, 10% O p, 9% F s and 9% F p. Its inverse masses along x, y and z are 2.23, 2.33 and 0.10 per electron mass.
The relaxation and the bands in r²SCAN+rVV10 took 11475 s on 16 CPU cores (Intel(R) Xeon(R) Processor).
In our DFT code, on that code's own k-mesh, r²SCAN without rVV10 gives a gap of 2.81 eV and the hybrid with 42.8% exact exchange 7.01 eV. That share is 1/ε∞, with ε∞ = 2.34 from r²SCAN's linear response for F1-1, since this one's own ε∞ wasn't calculated. Adding the shift gives 6.95 eV.

F1-SQS, a special quasirandom structure of polymorph F1, has 50 atoms in the cell that was calculated.
Relaxed:
P1; a 5.600, b 5.603, c 19.484, α 92.3, β 92.7, γ 112.8
Mg 0.219 0.448 0.334
Mg 0.093 0.337 0.858
Mg 0.283 0.468 0.507
Mg 0.787 0.517 0.606
Mg 0.123 0.865 0.974
Mg 0.066 0.805 0.741
Mg 0.719 0.949 0.333
Mg 0.593 0.836 0.858
Mg 0.265 0.947 0.431
Mg 0.624 0.363 0.974
Zn 0.155 0.392 0.093
Zn 0.775 0.448 0.439
Zn 0.686 0.422 0.215
Zn 0.655 0.892 0.093
Zn 0.787 0.962 0.501
Zn 0.278 0.020 0.602
Zn 0.185 0.923 0.214
Zn 0.562 0.308 0.742
O 0.656 0.599 0.516
O 0.140 0.575 0.426
O 0.162 0.096 0.512
O 0.634 0.077 0.423
F 0.142 0.619 0.574
F 0.598 0.589 0.367
F 0.834 0.794 0.255
F 0.785 0.723 0.018
F 0.965 0.503 0.930
F 0.725 0.681 0.784
F 0.851 0.298 0.293
F 0.022 0.047 0.137
F 0.457 0.493 0.901
F 0.934 0.875 0.650
F 0.908 0.447 0.697
F 0.032 0.556 0.170
F 0.788 0.237 0.048
F 0.232 0.678 0.814
F 0.665 0.143 0.574
F 0.096 0.085 0.367
F 0.335 0.294 0.256
F 0.287 0.225 0.018
F 0.463 0.001 0.931
F 0.210 0.167 0.783
F 0.346 0.801 0.295
F 0.522 0.547 0.137
F 0.956 0.997 0.902
F 0.445 0.394 0.647
F 0.398 0.942 0.695
F 0.531 0.054 0.171
F 0.287 0.738 0.048
F 0.729 0.178 0.816
Mg has 4 or 6 O/F at 1.89–2.02 Å; Zn has 4 or 6 O/F at 1.92–2.11 Å.
By those neighbours, the Mg polyhedra share corners and edges with one another and form sheets; the Zn polyhedra share corners and edges with one another and form sheets. All the bonds between cations and anions together form a three-dimensional network.
Volume 11.24 Å³/atom. Energy +58.1 meV/atom above DFT's lowest, where the learned potential had +57.3 above its own lowest of these.
On the final k-mesh, 5×5×2, the largest force is 0.038 eV/Å.
The gap is 3.64 eV, and direct.
The valence top lies at k = (0.000, 0.000, 0.000) in the calculated cell's axes, and is 69% O p, 24% Zn d and 4% Zn p. Its inverse masses along x, y and z are 0.50, 1.28 and 0.00 per electron mass.
The conduction bottom lies at k = (0.000, 0.000, 0.000) in the calculated cell's axes, and is 46% Zn s, 18% F s, 12% O s, 10% Mg s and 6% F p. Its inverse masses along x, y and z are 2.13, 2.19 and 0.65 per electron mass.
The relaxation and the bands in r²SCAN+rVV10 took 4771 s on 16 CPU cores (Intel(R) Xeon(R) Processor).
In our DFT code, on that code's own k-mesh, r²SCAN without rVV10 gives a gap of 3.72 eV and the hybrid with 42.8% exact exchange 7.89 eV. That share is 1/ε∞, with ε∞ = 2.34 from r²SCAN's linear response for F1-1. Adding the shift gives 7.82 eV.

F2-1, one ordering of polymorph F2, has 25 atoms in the cell that was calculated.
Its relaxation, from the learned potential's structure, with the volume in Å³/atom, the pressure in GPa, the largest force in eV/Å and the energy in meV/atom above the last step's:
11.200 -0.09 0.135 +0.34
11.163 -0.08 0.018 0.00
Relaxed:
Cm; a 38.673, b 3.094, c 4.666, α 90.0, β 90.7, γ 90.0
Mg 2a 0.050 0.500 0.351
Mg 2a 0.424 0.000 0.891
Mg 2a 0.108 0.000 0.859
Mg 2a 0.492 0.500 0.843
Mg 2a 0.366 0.500 0.385
Zn 2a 0.168 0.500 0.358
Zn 2a 0.253 0.500 0.301
Zn 2a 0.306 0.000 0.872
Zn 2a 0.221 0.000 0.798
O 2a 0.261 0.000 0.066
O 2a 0.214 0.500 0.561
F 2a 0.288 0.500 0.613
F 2a 0.186 0.000 0.103
F 2a 0.129 0.500 0.067
F 2a 0.014 0.500 0.051
F 2a 0.467 0.000 0.662
F 2a 0.403 0.500 0.680
F 2a 0.146 0.000 0.576
F 2a 0.072 0.000 0.152
F 2a 0.449 0.500 0.073
F 2a 0.345 0.000 0.590
F 2a 0.328 0.500 0.095
F 2a 0.086 0.500 0.652
F 2a 0.028 0.000 0.550
F 2a 0.388 0.000 0.181
Mg has 6 F at 1.96–2.01 Å; Zn has 4 or 6 O/F at 1.92–2.08 Å.
By those neighbours, the Mg polyhedra share corners and edges with one another and form sheets; the Zn polyhedra share corners and edges with one another and form sheets. All the bonds between cations and anions together form a three-dimensional network.

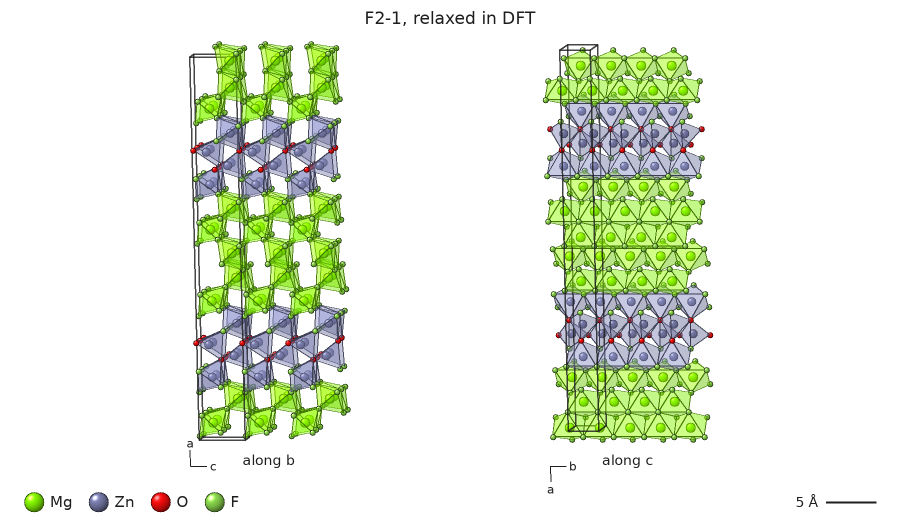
F2-1, relaxed in DFT, seen along b (left) and along c (right), with its conventional cell outlined. Polyhedra are drawn round Mg and Zn.

Volume 11.16 Å³/atom. Energy +2.9 meV/atom above DFT's lowest, where the learned potential had +2.4 above its own lowest of these.
On the final k-mesh, 8×5×2, the largest force is 0.025 eV/Å.
The gap is 2.53 eV, and direct to within 0.005 eV.
The valence top lies at Γ, and is 62% O p, 33% Zn d and 4% Zn p. Its inverse masses along x, y and z are 0.00, 2.11 and 0.48 per electron mass.
The conduction bottom lies at k = (0.000, 0.000, 0.000) in the calculated cell's axes, and is 54% Zn s, 19% O s, 11% F p, 9% F s and 4% O p. Its inverse masses along x, y and z are 0.04, 2.57 and 2.38 per electron mass.
The relaxation and the bands in r²SCAN+rVV10 took 1088 s on 16 CPU cores (AMD EPYC).
In our DFT code, on that code's own k-mesh, r²SCAN without rVV10 gives a gap of 2.59 eV and the hybrid with 42.8% exact exchange 6.83 eV. That share is 1/ε∞, with ε∞ = 2.34 from r²SCAN's linear response for F1-1, since this one's own ε∞ wasn't calculated. Adding the shift gives 6.77 eV.
The bands nearest the valence top, in eV from it:
Γ: -2.02 -1.98 -1.96 -1.78 -1.28 -1.21 -0.68 0.01 2.54 4.84 5.58 6.54 6.79 7.32 8.51 8.63
C: -2.81 -2.79 -2.42 -2.40 -1.93 -1.92 -1.27 -1.26 6.67 6.71 8.27 8.30 8.64 8.68 10.32 10.46
C_2: -2.81 -2.79 -2.42 -2.40 -1.93 -1.92 -1.27 -1.26 6.67 6.71 8.27 8.30 8.64 8.68 10.32 10.46
Y_2: -2.02 -1.98 -1.96 -1.78 -1.28 -1.21 -0.68 0.01 2.54 4.80 5.84 6.06 7.08 7.45 8.05 9.01
M_2: -2.03 -2.03 -2.02 -2.02 -0.89 -0.88 -0.64 -0.64 5.08 5.08 6.44 6.45 7.77 7.77 8.20 8.24
D: -2.60 -2.59 -2.29 -2.29 -1.56 -1.56 -1.09 -1.08 7.38 7.39 8.15 8.15 8.89 8.89 10.23 10.23
D_2: -2.60 -2.59 -2.29 -2.29 -1.56 -1.56 -1.09 -1.08 7.38 7.39 8.15 8.15 8.89 8.89 10.23 10.23
A: -2.03 -2.03 -2.02 -2.02 -0.89 -0.88 -0.64 -0.64 5.08 5.08 6.45 6.45 7.75 7.75 8.25 8.30
L_2: -2.59 -2.59 -2.29 -2.29 -1.56 -1.56 -1.09 -1.08 7.38 7.39 8.15 8.15 8.89 8.89 10.23 10.23
V_2: -2.80 -2.79 -2.41 -2.41 -1.93 -1.93 -1.26 -1.26 6.69 6.70 8.28 8.29 8.66 8.66 10.33 10.45
0.5 of the way from Γ to C: -2.40 -2.38 -2.34 -1.80 -1.78 -1.49 -1.08 -0.98 4.27 5.99 6.89 7.62 7.68 8.45 9.54 9.59
0.5 of the way from C_2 to Y_2: -2.40 -2.37 -2.33 -1.79 -1.79 -1.47 -1.08 -0.96 4.23 5.96 6.93 7.35 7.86 8.47 9.30 9.71
0.5 of the way from Y_2 to Γ: -2.02 -1.98 -1.96 -1.78 -1.28 -1.21 -0.68 0.01 2.54 4.82 5.68 6.30 6.98 7.36 8.23 8.88
0.5 of the way from Γ to M_2: -2.20 -2.02 -1.99 -1.78 -1.06 -1.00 -0.86 -0.19 3.41 5.30 6.22 6.64 6.80 7.53 8.21 8.73
0.5 of the way from M_2 to D: -2.55 -2.50 -2.13 -2.13 -1.41 -1.40 -0.88 -0.88 6.14 6.14 7.37 7.37 8.81 8.82 9.20 9.32
0.5 of the way from D_2 to A: -2.56 -2.50 -2.14 -2.14 -1.41 -1.41 -0.88 -0.88 6.16 6.16 7.38 7.39 8.81 8.82 9.26 9.39
0.5 of the way from A to Γ: -2.20 -2.02 -1.99 -1.78 -1.06 -1.00 -0.86 -0.19 3.41 5.31 6.17 6.65 6.93 7.37 8.37 8.62
0.5 of the way from L_2 to Γ: -2.45 -2.42 -2.29 -1.84 -1.75 -1.53 -0.94 -0.82 4.78 6.45 7.21 7.55 8.04 8.59 9.18 9.56
0.5 of the way from Γ to V_2: -2.40 -2.37 -2.34 -1.79 -1.78 -1.48 -1.08 -0.97 4.25 5.97 6.88 7.54 7.73 8.45 9.47 9.63
The density of states per eV and atom, smeared by 0.1 eV, against the energy in eV from the valence top. An orbital's share counts only what lies in the atoms' spheres. Energies with no states are left out. Columns: total, O p, F p, Zn d.
-7.2: 0.01 0.00 0.01 0.00
-7.0: 0.14 0.00 0.07 0.03
-6.8: 0.22 0.00 0.11 0.05
-6.6: 0.35 0.02 0.16 0.07
-6.4: 0.59 0.04 0.23 0.16
-6.2: 0.85 0.07 0.29 0.31
-6.0: 1.07 0.09 0.35 0.44
-5.8: 1.02 0.07 0.37 0.37
-5.6: 0.92 0.07 0.35 0.31
-5.4: 0.96 0.06 0.39 0.32
-5.2: 1.09 0.04 0.50 0.31
-5.0: 1.13 0.03 0.56 0.30
-4.8: 1.22 0.02 0.56 0.41
-4.6: 1.44 0.01 0.52 0.70
-4.4: 1.53 0.01 0.54 0.78
-4.2: 1.42 0.01 0.63 0.56
-4.0: 1.41 0.01 0.73 0.44
-3.8: 1.34 0.01 0.81 0.30
-3.6: 1.34 0.02 0.82 0.28
-3.4: 1.36 0.03 0.88 0.22
-3.2: 1.45 0.02 1.01 0.18
-3.0: 1.58 0.02 1.14 0.18
-2.8: 1.13 0.03 0.80 0.13
-2.6: 0.63 0.02 0.41 0.11
-2.4: 0.53 0.03 0.29 0.13
-2.2: 0.38 0.04 0.16 0.14
-2.0: 0.31 0.04 0.11 0.12
-1.8: 0.33 0.08 0.07 0.12
-1.6: 0.27 0.10 0.03 0.08
-1.4: 0.17 0.06 0.02 0.05
-1.2: 0.28 0.11 0.03 0.09
-1.0: 0.35 0.14 0.04 0.11
-0.8: 0.21 0.09 0.02 0.07
-0.6: 0.06 0.03 0.00 0.02
-0.4: 0.06 0.03 0.00 0.02
-0.2: 0.02 0.01 0.00 0.01
0.0: 0.02 0.01 0.00 0.00
2.6: 0.01 0.00 0.00 0.00
3.0: 0.02 0.00 0.00 0.00
3.2: 0.02 0.00 0.00 0.00
3.4: 0.01 0.00 0.00 0.00
3.6: 0.03 0.00 0.00 0.00
4.2: 0.02 0.00 0.00 0.00
4.4: 0.03 0.00 0.00 0.00
4.6: 0.05 0.01 0.00 0.00
4.8: 0.04 0.00 0.00 0.00
5.0: 0.01 0.00 0.00 0.00
5.2: 0.03 0.00 0.00 0.00
5.4: 0.04 0.00 0.00 0.00
5.6: 0.08 0.01 0.01 0.00
5.8: 0.06 0.01 0.00 0.00
6.0: 0.09 0.01 0.01 0.00
6.2: 0.07 0.01 0.01 0.00
6.4: 0.12 0.01 0.01 0.00
6.6: 0.08 0.01 0.01 0.00
6.8: 0.15 0.01 0.02 0.00
7.0: 0.16 0.01 0.02 0.00
7.2: 0.13 0.01 0.01 0.00
7.4: 0.13 0.01 0.01 0.00
7.6: 0.13 0.01 0.01 0.00
7.8: 0.19 0.01 0.02 0.00
8.0: 0.16 0.01 0.02 0.00
8.2: 0.16 0.01 0.01 0.00
8.4: 0.12 0.00 0.01 0.00
8.6: 0.16 0.01 0.02 0.00
8.8: 0.22 0.02 0.02 0.00
9.0: 0.18 0.01 0.02 0.00
9.2: 0.20 0.01 0.02 0.00
9.4: 0.16 0.01 0.02 0.00
9.6: 0.17 0.01 0.02 0.00
9.8: 0.18 0.01 0.02 0.00
10.0: 0.18 0.01 0.02 0.00
10.2: 0.24 0.01 0.03 0.00
10.4: 0.32 0.01 0.04 0.01
10.6: 0.28 0.01 0.03 0.00
10.8: 0.26 0.01 0.03 0.00
11.0: 0.33 0.01 0.04 0.00
11.2: 0.37 0.01 0.04 0.01
11.4: 0.35 0.01 0.04 0.01
11.6: 0.30 0.01 0.03 0.01
11.8: 0.30 0.01 0.03 0.00
12.0: 0.37 0.01 0.04 0.01
12.2: 0.29 0.01 0.03 0.00
12.4: 0.35 0.01 0.04 0.01
12.6: 0.32 0.01 0.04 0.00
12.8: 0.26 0.00 0.03 0.00
13.0: 0.41 0.01 0.06 0.01
13.2: 0.35 0.01 0.05 0.01
13.4: 0.33 0.00 0.05 0.01
13.6: 0.40 0.01 0.06 0.01
13.8: 0.40 0.00 0.05 0.01
14.0: 0.43 0.00 0.06 0.01

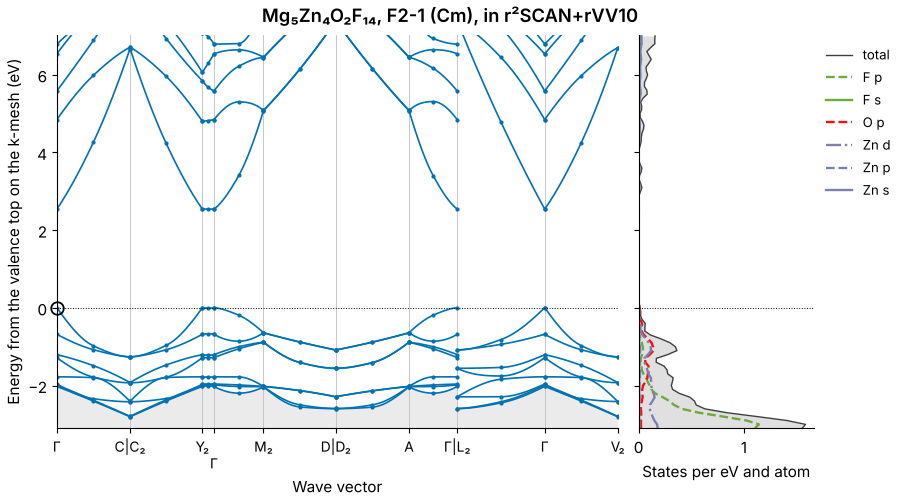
Bands and density of states of F2-1, in its cell of 25 atoms. The gap is 2.53 eV and direct. The valence top lies at Γ with most weight on O p, and the conduction bottom at Γ with most on Zn s. Dots are calculated levels and lines join them in order of energy; only 16 bands round the valence top were kept, and any others lie in the grey areas. A ring marks the valence top.

F2-140, an ordering of polymorph F2, has 50 atoms in the cell that was calculated.
Relaxed:
Cm; a 38.821, b 3.091, c 4.655, α 90.0, β 91.0, γ 90.0
Mg 2a 0.450 0.000 0.648
Mg 2a 0.075 0.500 0.117
Mg 2a 0.194 0.500 0.136
Mg 2a 0.392 0.500 0.137
Mg 2a 0.008 0.000 0.158
Zn 2a 0.332 0.000 0.636
Zn 2a 0.247 0.000 0.694
Zn 2a 0.279 0.500 0.193
Zn 2a 0.134 0.000 0.624
O 2a 0.239 0.500 0.927
O 2a 0.286 0.000 0.432
F 2a 0.212 0.000 0.372
F 2a 0.314 0.500 0.891
F 2a 0.371 0.000 0.928
F 2a 0.486 0.000 0.949
F 2a 0.032 0.500 0.342
F 2a 0.096 0.000 0.329
F 2a 0.354 0.500 0.419
F 2a 0.428 0.500 0.847
F 2a 0.051 0.000 0.931
F 2a 0.156 0.500 0.407
F 2a 0.174 0.000 0.917
F 2a 0.414 0.000 0.345
F 2a 0.472 0.500 0.450
F 2a 0.112 0.500 0.839
Mg has 6 O/F at 1.95–2.03 Å; Zn has 4 or 6 O/F at 1.92–2.07 Å.
By those neighbours, the Mg polyhedra share corners and edges with one another and form chains and sheets; the Zn polyhedra share corners and edges with one another and form chains and sheets. All the bonds between cations and anions together form a three-dimensional network.
Volume 11.17 Å³/atom. Energy +11.3 meV/atom above DFT's lowest, where the learned potential had +10.8 above its own lowest of these.
On the final k-mesh, 5×5×2, the largest force is 0.018 eV/Å.
The gap is 2.66 eV, and direct.
The valence top lies at k = (0.000, 0.000, 0.000) in the calculated cell's axes, and is 62% O p, 33% Zn d and 4% Zn p. Its inverse masses along x, y and z are 0.97, 1.57 and 0.00 per electron mass.
The conduction bottom lies at k = (0.000, 0.000, 0.000) in the calculated cell's axes, and is 49% Zn s, 19% O s, 9% F p, 9% F s and 8% O p. Its inverse masses along x, y and z are 2.30, 2.39 and 0.06 per electron mass.
The relaxation and the bands in r²SCAN+rVV10 took 4592 s on 16 CPU cores (AMD EPYC).
In our DFT code, on that code's own k-mesh, r²SCAN without rVV10 gives a gap of 2.72 eV and the hybrid with 42.8% exact exchange 6.94 eV. That share is 1/ε∞, with ε∞ = 2.34 from r²SCAN's linear response for F1-1, since this one's own ε∞ wasn't calculated. Adding the shift gives 6.88 eV.

F2-21, an ordering of polymorph F2, has 50 atoms in the cell that was calculated.
Its relaxation, from the learned potential's structure, with the volume in Å³/atom, the pressure in GPa, the largest force in eV/Å and the energy in meV/atom above the last step's:
11.264 -0.54 0.657 +5.72
11.152 +0.08 0.129 +0.12
11.162 +0.17 0.044 +0.04
11.171 -0.07 0.026 0.00
Relaxed:
P1; a 5.594, b 5.594, c 19.426, α 92.1, β 93.0, γ 112.8
Mg 0.551 0.898 0.900
Mg 0.342 0.234 0.152
Mg 0.517 0.372 0.782
Mg 0.082 0.925 0.017
Mg 0.374 0.761 0.268
Mg 0.992 0.340 0.665
Mg 0.843 0.734 0.152
Mg 0.019 0.873 0.782
Mg 0.583 0.426 0.017
Mg 0.874 0.261 0.268
Zn 0.487 0.844 0.663
Zn 0.473 0.775 0.494
Zn 0.410 0.285 0.388
Zn 0.490 0.290 0.558
Zn 0.050 0.399 0.900
Zn 0.971 0.277 0.495
Zn 0.911 0.785 0.388
Zn 0.989 0.788 0.558
O 0.837 0.906 0.479
O 0.362 0.924 0.572
O 0.335 0.404 0.479
O 0.860 0.426 0.573
F 0.299 0.915 0.424
F 0.862 0.972 0.627
F 0.652 0.717 0.740
F 0.718 0.768 0.973
F 0.435 0.098 0.066
F 0.208 0.890 0.195
F 0.649 0.219 0.706
F 0.886 0.029 0.855
F 0.489 0.563 0.103
F 0.532 0.124 0.310
F 0.538 0.635 0.344
F 0.384 0.028 0.825
F 0.703 0.256 0.945
F 0.715 0.898 0.224
F 0.798 0.415 0.424
F 0.341 0.451 0.628
F 0.153 0.217 0.741
F 0.218 0.269 0.975
F 0.936 0.597 0.066
F 0.708 0.390 0.195
F 0.134 0.704 0.706
F 0.398 0.541 0.855
F 0.988 0.062 0.103
F 0.032 0.624 0.310
F 0.038 0.135 0.344
F 0.881 0.530 0.825
F 0.216 0.769 0.945
F 0.215 0.398 0.224
Mg has 6 O/F at 1.95–2.04 Å; Zn has 4 or 6 O/F at 1.91–2.10 Å.
By those neighbours, the Mg polyhedra share corners and edges with one another and form sheets; the Zn polyhedra share corners and edges with one another and form isolated groups and sheets. All the bonds between cations and anions together form a three-dimensional network.

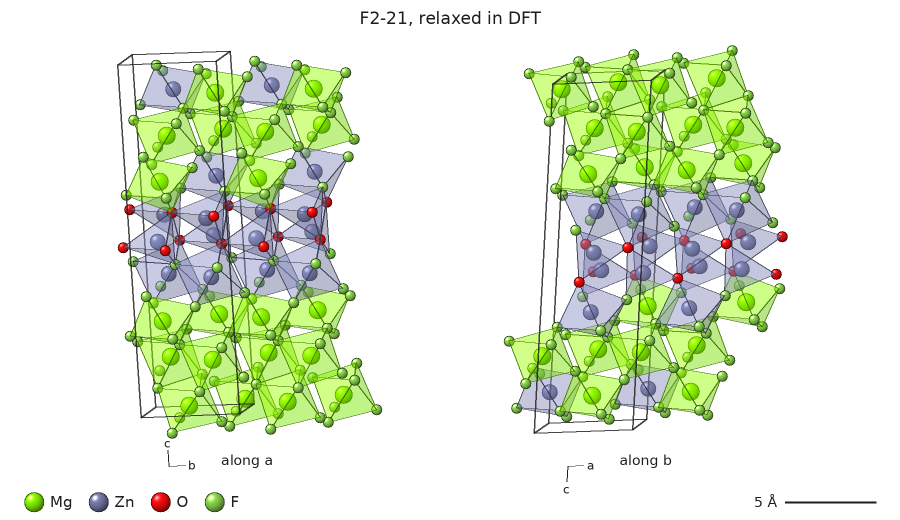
F2-21, relaxed in DFT, seen along a (left) and along b (right), with its conventional cell outlined. Polyhedra are drawn round Mg and Zn.

Volume 11.17 Å³/atom. Energy +6.9 meV/atom above DFT's lowest, where the learned potential had +6.6 above its own lowest of these.
On the final k-mesh, 5×5×2, the largest force is 0.025 eV/Å.
The gap is 2.61 eV, and direct.
The valence top lies at k = (0.000, 0.000, 0.000) in the calculated cell's axes, and is 62% O p, 33% Zn d and 4% Zn p. Its inverse masses along x, y and z are 0.97, 1.58 and 0.00 per electron mass.
The conduction bottom lies at k = (0.000, 0.000, 0.000) in the calculated cell's axes, and is 51% Zn s, 19% O s, 10% F p, 9% F s and 6% O p. Its inverse masses along x, y and z are 2.36, 2.45 and 0.05 per electron mass.
The relaxation and the bands in r²SCAN+rVV10 took 7461 s on 16 CPU cores (Intel(R) Xeon(R) Processor).
In our DFT code, on that code's own k-mesh, r²SCAN without rVV10 gives a gap of 2.67 eV and the hybrid with 42.8% exact exchange 6.90 eV. That share is 1/ε∞, with ε∞ = 2.34 from r²SCAN's linear response for F1-1, since this one's own ε∞ wasn't calculated. Adding the shift gives 6.84 eV.
The density of states per eV and atom, smeared by 0.1 eV, against the energy in eV from the valence top. An orbital's share counts only what lies in the atoms' spheres. Energies with no states are left out. Columns: total, F p, Zn d, O p.
-7.2: 0.01 0.01 0.00 0.00
-7.0: 0.13 0.07 0.02 0.00
-6.8: 0.26 0.13 0.05 0.00
-6.6: 0.48 0.23 0.10 0.02
-6.4: 0.69 0.30 0.17 0.04
-6.2: 0.95 0.34 0.33 0.07
-6.0: 1.21 0.43 0.45 0.08
-5.8: 1.02 0.36 0.38 0.07
-5.6: 0.96 0.37 0.33 0.06
-5.4: 1.12 0.46 0.38 0.06
-5.2: 1.20 0.55 0.37 0.04
-5.0: 1.12 0.53 0.34 0.03
-4.8: 1.19 0.54 0.42 0.02
-4.6: 1.40 0.54 0.64 0.02
-4.4: 1.55 0.61 0.71 0.01
-4.2: 1.45 0.69 0.53 0.01
-4.0: 1.45 0.79 0.42 0.02
-3.8: 1.32 0.80 0.30 0.01
-3.6: 1.27 0.80 0.24 0.02
-3.4: 1.47 0.99 0.21 0.02
-3.2: 1.52 1.08 0.19 0.02
-3.0: 1.29 0.92 0.15 0.02
-2.8: 0.75 0.50 0.12 0.03
-2.6: 0.50 0.31 0.10 0.02
-2.4: 0.43 0.19 0.14 0.04
-2.2: 0.49 0.20 0.19 0.05
-2.0: 0.38 0.12 0.14 0.06
-1.8: 0.24 0.04 0.08 0.07
-1.6: 0.22 0.03 0.06 0.09
-1.4: 0.23 0.02 0.07 0.09
-1.2: 0.31 0.03 0.09 0.13
-1.0: 0.27 0.03 0.09 0.12
-0.8: 0.17 0.01 0.05 0.08
-0.6: 0.04 0.00 0.01 0.02
-0.4: 0.05 0.00 0.01 0.03
-0.2: 0.03 0.00 0.01 0.02
0.0: 0.01 0.00 0.00 0.01
2.6: 0.01 0.00 0.00 0.00
3.0: 0.02 0.00 0.00 0.00
3.2: 0.03 0.00 0.00 0.00
3.8: 0.02 0.00 0.00 0.00
4.0: 0.03 0.00 0.00 0.00
4.2: 0.03 0.00 0.00 0.00
4.4: 0.01 0.00 0.00 0.00
4.6: 0.01 0.00 0.00 0.00
4.8: 0.03 0.00 0.00 0.00
5.0: 0.04 0.00 0.00 0.00
5.2: 0.06 0.00 0.00 0.01
5.4: 0.08 0.01 0.00 0.01
5.6: 0.07 0.01 0.00 0.00
5.8: 0.06 0.01 0.00 0.00
6.0: 0.09 0.01 0.00 0.01
6.2: 0.10 0.01 0.00 0.01
6.4: 0.11 0.01 0.00 0.01
6.6: 0.15 0.02 0.00 0.02
6.8: 0.15 0.02 0.00 0.01
7.0: 0.10 0.01 0.00 0.01
7.2: 0.14 0.01 0.00 0.01
7.4: 0.11 0.01 0.00 0.01
7.6: 0.15 0.02 0.00 0.01
7.8: 0.10 0.01 0.00 0.01
8.0: 0.14 0.01 0.00 0.01
8.2: 0.17 0.02 0.00 0.01
8.4: 0.19 0.02 0.00 0.01
8.6: 0.19 0.02 0.00 0.01
8.8: 0.21 0.02 0.00 0.01
9.0: 0.22 0.02 0.00 0.01
9.2: 0.15 0.02 0.00 0.01
9.4: 0.13 0.02 0.00 0.01
9.6: 0.18 0.02 0.00 0.01
9.8: 0.21 0.03 0.00 0.01
10.0: 0.23 0.03 0.00 0.01
10.2: 0.28 0.03 0.00 0.01
10.4: 0.30 0.03 0.00 0.01
10.6: 0.26 0.03 0.00 0.01
10.8: 0.31 0.03 0.00 0.01
11.0: 0.30 0.03 0.00 0.01
11.2: 0.31 0.03 0.00 0.01
11.4: 0.34 0.04 0.01 0.01
11.6: 0.34 0.04 0.01 0.01
11.8: 0.33 0.04 0.01 0.01
12.0: 0.26 0.03 0.00 0.01
12.2: 0.34 0.04 0.01 0.01
12.4: 0.33 0.04 0.01 0.01
12.6: 0.29 0.04 0.00 0.01
12.8: 0.34 0.05 0.01 0.01
13.0: 0.38 0.05 0.01 0.01
13.2: 0.40 0.06 0.01 0.01
13.4: 0.37 0.05 0.01 0.01
13.6: 0.40 0.06 0.01 0.01
13.8: 0.42 0.06 0.01 0.00

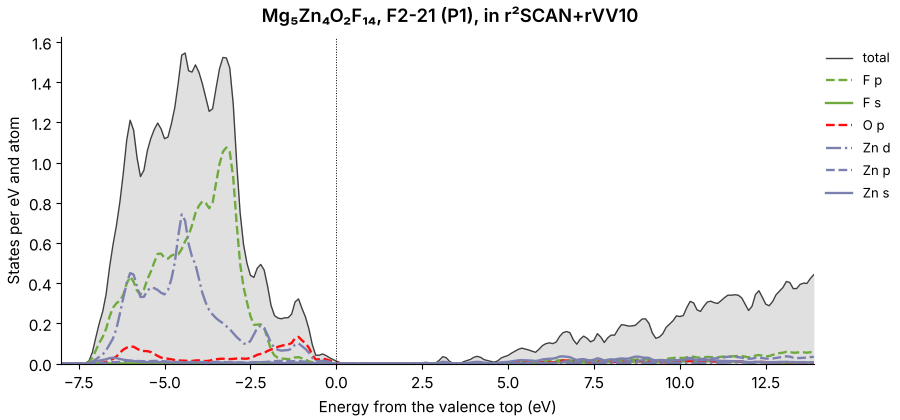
Density of states of F2-21, smeared by 0.1 eV. The gap on the k-mesh is 2.61 eV. The valence top has most weight on O p, and the conduction bottom on Zn s. No bands along a path were calculated for this cell of 50 atoms.
